# Infrared spectrum and reflectivity: EuAs3W3O18, polymorph S1

The nominal charges in EuAs3W3O18 are Eu +3, As +5, W +6 and O -2.

## The lines

A vibration absorbs infrared light if it moves charge. Its dipole p is the sum over the atoms of the Born charge times the mass-weighted eigenvector over the root of the mass. The modes are from r²SCAN+rVV10 with a Hubbard U of 3.07 eV on Eu and the Born charges from HSE06, both in our DFT code. A line's strength, averaged over directions, is 974.88 |p|² in km/mol of cells, with p in e/√amu. For the strongest, at 761 cm⁻¹ (A″), that is 974.88 × 5.33995 = 5205.8 km/mol, or 2602.9 for each of the cell's 2 formula units.

The log of the vibrations tells of the spins and the U.

| cm⁻¹ | µm | Symmetry | Strength (km/mol per formula unit) | Share of all (%) | Share along x, y, z (%) | Kinetic energy and motion |
| --- | --- | --- | --- | --- | --- | --- |
| 39.0 | 256.2 | A′ (⊥ b) | 3.21 | 0.0 | 50 0 50 | W 54%, O 24%, As 22% |
| 44.6 | 224.1 | A″ (∥ b) | 1.59 | 0.0 | 0 100 0 | W 47%, O 29%, As 24% |
| 60.0 | 166.6 | A″ (∥ b) | 0.387 | 0.0 | 0 100 0 | W 38%, Eu 33%, O 16% |
| 64.2 | 155.8 | A′ (⊥ b) | 4.64 | 0.0 | 90 0 10 | W 30%, O 27%, Eu 22% |
| 68.3 | 146.5 | A″ (∥ b) | 8.19 | 0.0 | 0 100 0 | O 43%, As 27%, W 26% |
| 76.4 | 130.9 | A″ (∥ b) | 0.0026 | 0.0 | 0 100 0 | W 52%, O 24%, As 22% |
| 76.7 | 130.4 | A′ (⊥ b) | 13.7 | 0.1 | 100 0 0 | W 41%, O 21%, As 20% |
| 78.7 | 127.1 | A″ (∥ b) | 0.760 | 0.0 | 0 100 0 | W 61%, O 20%, As 15% |
| 79.7 | 125.5 | A′ (⊥ b) | 23.8 | 0.1 | 100 0 0 | W 32%, O 31%, Eu 22% |
| 85.3 | 117.2 | A′ (⊥ b) | 19.0 | 0.1 | 93 0 7 | W 47%, O 28% |
| 86.2 | 116.1 | A″ (∥ b) | 17.2 | 0.1 | 0 100 0 | O 50%, W 40% |
| 87.8 | 113.8 | A′ (⊥ b) | 12.1 | 0.1 | 71 0 29 | O 49%, W 30% |
| 93.6 | 106.9 | A″ (∥ b) | 12.8 | 0.1 | 0 100 0 | W 49%, O 24%, Eu 21% |
| 95.4 | 104.8 | A′ (⊥ b) | 7.01 | 0.0 | 97 0 3 | W 41%, As 30%, O 25% |
| 99.2 | 100.8 | A″ (∥ b) | 0.0175 | 0.0 | 0 100 0 | Eu 34%, W 28%, O 23% |
| 107.7 | 92.9 | A′ (⊥ b) | 55.7 | 0.2 | 100 0 0 | W 42%, Eu 25%, O 24% |
| 111.6 | 89.6 | A″ (∥ b) | 1.45 | 0.0 | 0 100 0 | O 34%, As 23%, Eu 23% |
| 118.4 | 84.5 | A′ (⊥ b) | 19.2 | 0.1 | 59 0 41 | W 41%, O 29%, As 21% |
| 119.5 | 83.7 | A″ (∥ b) | 1.42 | 0.0 | 0 100 0 | O 40%, As 29%, W 25% |
| 123.8 | 80.8 | A″ (∥ b) | 2.03 | 0.0 | 0 100 0 | Eu 45%, O 20%, As 19% |
| 126.5 | 79.0 | A′ (⊥ b) | 181 | 0.8 | 64 0 36 | Eu 41%, O 30%, As 21% |
| 126.7 | 78.9 | A″ (∥ b) | 0 | 0.0 | 0 100 0 | W 58%, O 25%, As 15% |
| 135.7 | 73.7 | A′ (⊥ b) | 72.3 | 0.3 | 1 0 99 | O 34%, Eu 32%, W 24% |
| 137.1 | 72.9 | A″ (∥ b) | 11.2 | 0.0 | 0 100 0 | O 55%, W 38% |
| 139.4 | 71.7 | A′ (⊥ b) | 5.41 | 0.0 | 71 0 29 | W 37%, O 37%, As 19% |
| 149.2 | 67.0 | A″ (∥ b) | 7.62 | 0.0 | 0 100 0 | Eu 53%, O 26% |
| 150.4 | 66.5 | A′ (⊥ b) | 38.7 | 0.2 | 8 0 92 | O 42%, W 34% |
| 152.3 | 65.7 | A″ (∥ b) | 8.93 | 0.0 | 0 100 0 | O 51%, W 23%, As 22% |
| 152.7 | 65.5 | A′ (⊥ b) | 128 | 0.6 | 89 0 11 | O 54%, W 20%, As 19% |
| 161.6 | 61.9 | A′ (⊥ b) | 28.6 | 0.1 | 4 0 96 | O 70% |
| 162.5 | 61.5 | A′ (⊥ b) | 45.1 | 0.2 | 12 0 88 | O 48%, W 19%, Eu 18% |
| 163.6 | 61.1 | A″ (∥ b) | 33.8 | 0.1 | 0 100 0 | O 78% |
| 165.8 | 60.3 | A″ (∥ b) | 16.2 | 0.1 | 0 100 0 | O 43%, As 25%, W 19% |
| 175.5 | 57.0 | A″ (∥ b) | 3.50 | 0.0 | 0 100 0 | O 64%, W 19%, As 16% |
| 177.8 | 56.2 | A′ (⊥ b) | 40.4 | 0.2 | 21 0 79 | O 72%, As 16% |
| 179.3 | 55.8 | A″ (∥ b) | 1.37 | 0.0 | 0 100 0 | O 76% |
| 185.2 | 54.0 | A′ (⊥ b) | 86.2 | 0.4 | 88 0 12 | O 73% |
| 189.1 | 52.9 | A″ (∥ b) | 3.51 | 0.0 | 0 100 0 | O 63%, As 17%, W 17% |
| 190.8 | 52.4 | A′ (⊥ b) | 3.14 | 0.0 | 60 0 40 | O 62%, As 19%, W 18% |
| 206.1 | 48.5 | A′ (⊥ b) | 35.5 | 0.2 | 5 0 95 | O 81% |
| 206.3 | 48.5 | A″ (∥ b) | 83.3 | 0.4 | 0 100 0 | O 79%, As 17% |
| 211.2 | 47.4 | A′ (⊥ b) | 46.9 | 0.2 | 63 0 37 | O 76%, As 20% |
| 218.3 | 45.8 | A″ (∥ b) | 28.2 | 0.1 | 0 100 0 | O 69%, As 16% |
| 220.3 | 45.4 | A′ (⊥ b) | 91.7 | 0.4 | 71 0 29 | O 70%, W 18% |
| 224.2 | 44.6 | A″ (∥ b) | 7.75 | 0.0 | 0 100 0 | O 84% |
| 226.7 | 44.1 | A″ (∥ b) | 238 | 1.0 | 0 100 0 | O 79% |
| 227.3 | 44.0 | A′ (⊥ b) | 13.6 | 0.1 | 49 0 51 | O 78% |
| 231.8 | 43.1 | A′ (⊥ b) | 42.7 | 0.2 | 64 0 36 | O 72%, As 15% |
| 233.4 | 42.8 | A″ (∥ b) | 654 | 2.8 | 0 100 0 | O 80% |
| 237.3 | 42.1 | A′ (⊥ b) | 9.39 | 0.0 | 5 0 95 | O 62%, As 23%, W 15% |
| 239.0 | 41.8 | A″ (∥ b) | 156 | 0.7 | 0 100 0 | O 74% |
| 244.4 | 40.9 | A′ (⊥ b) | 46.8 | 0.2 | 23 0 77 | O 80% |
| 244.7 | 40.9 | A″ (∥ b) | 1202 | 5.2 | 0 100 0 | O 60%, As 23% |
| 255.3 | 39.2 | A′ (⊥ b) | 48.2 | 0.2 | 41 0 59 | O 86% |
| 256.0 | 39.1 | A″ (∥ b) | 684 | 2.9 | 0 100 0 | O 88% |
| 258.3 | 38.7 | A′ (⊥ b) | 51.2 | 0.2 | 0 0 100 | O 87% |
| 259.9 | 38.5 | A″ (∥ b) | 11.7 | 0.1 | 0 100 0 | O 85% |
| 266.1 | 37.6 | A′ (⊥ b) | 77.9 | 0.3 | 67 0 33 | O 87% |
| 272.5 | 36.7 | A″ (∥ b) | 62.6 | 0.3 | 0 100 0 | O 90% |
| 274.1 | 36.5 | A′ (⊥ b) | 33.5 | 0.1 | 98 0 2 | O 94% |
| 280.2 | 35.7 | A″ (∥ b) | 18.6 | 0.1 | 0 100 0 | O 89% |
| 284.3 | 35.2 | A′ (⊥ b) | 55.6 | 0.2 | 8 0 92 | O 88% |
| 285.9 | 35.0 | A″ (∥ b) | 20.8 | 0.1 | 0 100 0 | O 83% |
| 289.7 | 34.5 | A″ (∥ b) | 82.6 | 0.4 | 0 100 0 | O 87% |
| 290.8 | 34.4 | A′ (⊥ b) | 42.6 | 0.2 | 18 0 82 | O 87% |
| 299.5 | 33.4 | A′ (⊥ b) | 70.5 | 0.3 | 21 0 79 | O 86% |
| 302.2 | 33.1 | A″ (∥ b) | 23.8 | 0.1 | 0 100 0 | O 85% |
| 310.7 | 32.2 | A′ (⊥ b) | 64.1 | 0.3 | 23 0 77 | O 78%, As 17% |
| 318.1 | 31.4 | A″ (∥ b) | 16.1 | 0.1 | 0 100 0 | O 70%, As 20% |
| 320.7 | 31.2 | A′ (⊥ b) | 243 | 1.0 | 13 0 87 | O 80%, As 15% |
| 332.3 | 30.1 | A″ (∥ b) | 13.0 | 0.1 | 0 100 0 | O 93% |
| 333.4 | 30.0 | A′ (⊥ b) | 11.1 | 0.0 | 2 0 98 | O 83% |
| 338.1 | 29.6 | A″ (∥ b) | 0.428 | 0.0 | 0 100 0 | O 82% |
| 340.9 | 29.3 | A′ (⊥ b) | 12.0 | 0.1 | 14 0 86 | O 77%, As 17% |
| 342.8 | 29.2 | A″ (∥ b) | 11.1 | 0.0 | 0 100 0 | O 74%, As 20% |
| 351.0 | 28.5 | A′ (⊥ b) | 106 | 0.5 | 91 0 9 | O 84% |
| 351.0 | 28.5 | A″ (∥ b) | 2.07 | 0.0 | 0 100 0 | O 80% |
| 355.8 | 28.1 | A′ (⊥ b) | 195 | 0.8 | 97 0 3 | O 85% |
| 358.3 | 27.9 | A″ (∥ b) | 14.7 | 0.1 | 0 100 0 | O 86% |
| 360.0 | 27.8 | A′ (⊥ b) | 112 | 0.5 | 1 0 99 | O 89% |
| 367.3 | 27.2 | A″ (∥ b) | 4.40 | 0.0 | 0 100 0 | O 76% |
| 369.2 | 27.1 | A″ (∥ b) | 13.2 | 0.1 | 0 100 0 | O 87% |
| 372.4 | 26.9 | A′ (⊥ b) | 19.2 | 0.1 | 49 0 51 | O 80% |
| 380.8 | 26.3 | A′ (⊥ b) | 84.7 | 0.4 | 83 0 17 | O 76% |
| 382.5 | 26.1 | A″ (∥ b) | 8.22 | 0.0 | 0 100 0 | O 82% |
| 384.6 | 26.0 | A″ (∥ b) | 26.1 | 0.1 | 0 100 0 | O 90% |
| 389.5 | 25.7 | A′ (⊥ b) | 0.283 | 0.0 | 92 0 8 | O 86% |
| 391.7 | 25.5 | A′ (⊥ b) | 15.2 | 0.1 | 100 0 0 | O 89% |
| 391.9 | 25.5 | A″ (∥ b) | 14.0 | 0.1 | 0 100 0 | O 83% |
| 397.9 | 25.1 | A″ (∥ b) | 9.78 | 0.0 | 0 100 0 | O 76%, As 15% |
| 401.0 | 24.9 | A′ (⊥ b) | 327 | 1.4 | 61 0 39 | O 82% |
| 401.9 | 24.9 | A′ (⊥ b) | 117 | 0.5 | 46 0 54 | O 70%, As 22% |
| 405.1 | 24.7 | A″ (∥ b) | 9.02 | 0.0 | 0 100 0 | O 70%, As 22% |
| 409.2 | 24.4 | A′ (⊥ b) | 82.6 | 0.4 | 52 0 48 | O 70%, As 21% |
| 419.1 | 23.9 | A″ (∥ b) | 6.92 | 0.0 | 0 100 0 | O 75%, As 17% |
| 425.9 | 23.5 | A′ (⊥ b) | 50.8 | 0.2 | 73 0 27 | O 78%, As 17% |
| 427.8 | 23.4 | A″ (∥ b) | 132 | 0.6 | 0 100 0 | O 81%, As 15% |
| 439.3 | 22.8 | A′ (⊥ b) | 147 | 0.6 | 20 0 80 | O 86% |
| 442.3 | 22.6 | A″ (∥ b) | 2.52 | 0.0 | 0 100 0 | O 89% |
| 456.0 | 21.9 | A′ (⊥ b) | 50.2 | 0.2 | 42 0 58 | O 88% |
| 456.9 | 21.9 | A″ (∥ b) | 12.5 | 0.1 | 0 100 0 | O 89% |
| 492.3 | 20.3 | A′ (⊥ b) | 344 | 1.5 | 86 0 14 | O 87% |
| 494.1 | 20.2 | A″ (∥ b) | 175 | 0.8 | 0 100 0 | O 88% |
| 504.3 | 19.8 | A″ (∥ b) | 58.0 | 0.2 | 0 100 0 | O 80% |
| 504.6 | 19.8 | A′ (⊥ b) | 11.5 | 0.0 | 53 0 47 | O 81% |
| 508.0 | 19.7 | A′ (⊥ b) | 370 | 1.6 | 95 0 5 | O 95% |
| 510.0 | 19.6 | A″ (∥ b) | 13.4 | 0.1 | 0 100 0 | O 94% |
| 540.9 | 18.5 | A′ (⊥ b) | 493 | 2.1 | 93 0 7 | O 84% |
| 541.2 | 18.5 | A″ (∥ b) | 12.0 | 0.1 | 0 100 0 | O 85% |
| 560.1 | 17.9 | A′ (⊥ b) | 121 | 0.5 | 84 0 16 | O 83% |
| 561.2 | 17.8 | A″ (∥ b) | 34.7 | 0.1 | 0 100 0 | O 83%, As 15% |
| 732.9 | 13.6 | A′ (⊥ b) | 134 | 0.6 | 11 0 89 | O 86%; stretches As–O |
| 735.1 | 13.6 | A″ (∥ b) | 396 | 1.7 | 0 100 0 | O 86%; stretches As–O |
| 753.8 | 13.3 | A′ (⊥ b) | 25.5 | 0.1 | 34 0 66 | O 88%; stretches As–O |
| 753.9 | 13.3 | A″ (∥ b) | 677 | 2.9 | 0 100 0 | O 88%; stretches As–O |
| 760.9 | 13.1 | A′ (⊥ b) | 14.4 | 0.1 | 97 0 3 | O 89%; stretches As–O |
| 761.0 | 13.1 | A″ (∥ b) | 2603 | 11.2 | 0 100 0 | O 89%; stretches As–O |
| 798.2 | 12.5 | A″ (∥ b) | 1235 | 5.3 | 0 100 0 | O 89%; stretches As–O |
| 798.3 | 12.5 | A′ (⊥ b) | 52.0 | 0.2 | 73 0 27 | O 89%; stretches As–O |
| 804.6 | 12.4 | A′ (⊥ b) | 567 | 2.4 | 2 0 98 | O 89%; stretches As–O and W–O |
| 812.2 | 12.3 | A″ (∥ b) | 121 | 0.5 | 0 100 0 | O 89%; stretches As–O and W–O |
| 814.0 | 12.3 | A′ (⊥ b) | 612 | 2.6 | 9 0 91 | O 87%; stretches As–O and W–O |
| 817.5 | 12.2 | A″ (∥ b) | 151 | 0.7 | 0 100 0 | O 86%; stretches As–O |
| 820.8 | 12.2 | A′ (⊥ b) | 1271 | 5.5 | 54 0 46 | O 88%; stretches As–O |
| 823.6 | 12.1 | A″ (∥ b) | 295 | 1.3 | 0 100 0 | O 89%; stretches W–O and As–O |
| 854.8 | 11.7 | A″ (∥ b) | 0.237 | 0.0 | 0 100 0 | O 90%; stretches W–O |
| 857.5 | 11.7 | A′ (⊥ b) | 179 | 0.8 | 96 0 4 | O 90%; stretches W–O |
| 866.0 | 11.5 | A″ (∥ b) | 199 | 0.9 | 0 100 0 | O 89%; stretches W–O and As–O |
| 871.8 | 11.5 | A′ (⊥ b) | 1882 | 8.1 | 99 0 1 | O 89%; stretches W–O and As–O |
| 885.3 | 11.3 | A′ (⊥ b) | 321 | 1.4 | 0 0 100 | O 89%; stretches W–O |
| 892.6 | 11.2 | A′ (⊥ b) | 1154 | 5.0 | 0 0 100 | O 88%; stretches W–O |
| 899.0 | 11.1 | A″ (∥ b) | 82.6 | 0.4 | 0 100 0 | O 89%; stretches W–O |
| 905.1 | 11.0 | A′ (⊥ b) | 1452 | 6.3 | 64 0 36 | O 88%; stretches W–O |
| 906.4 | 11.0 | A″ (∥ b) | 12.5 | 0.1 | 0 100 0 | O 88%; stretches W–O |
| 921.8 | 10.8 | A″ (∥ b) | 283 | 1.2 | 0 100 0 | O 94%; stretches W–O and As–O |
| 927.5 | 10.8 | A′ (⊥ b) | 21.3 | 0.1 | 25 0 75 | O 94%; stretches W–O |
| 932.4 | 10.7 | A″ (∥ b) | 15.4 | 0.1 | 0 100 0 | O 96%; stretches W–O and As–O |
| 936.8 | 10.7 | A′ (⊥ b) | 255 | 1.1 | 5 0 95 | O 95%; stretches As–O |
| 953.2 | 10.5 | A″ (∥ b) | 84.3 | 0.4 | 0 100 0 | O 96%; stretches W–O and As–O |
| 963.2 | 10.4 | A′ (⊥ b) | 274 | 1.2 | 28 0 72 | O 96%; stretches As–O and W–O |
| 978.3 | 10.2 | A″ (∥ b) | 93.0 | 0.4 | 0 100 0 | O 92%; stretches W–O |
| 983.4 | 10.2 | A′ (⊥ b) | 114 | 0.5 | 89 0 11 | O 94%; stretches W–O |
| 999.2 | 10.0 | A″ (∥ b) | 7.70 | 0.0 | 0 100 0 | O 91%; stretches W–O and As–O |
| 1009.4 | 9.9 | A″ (∥ b) | 47.8 | 0.2 | 0 100 0 | O 92%; stretches W–O |
| 1010.1 | 9.9 | A′ (⊥ b) | 0.393 | 0.0 | 32 0 68 | O 94%; stretches W–O |
| 1032.0 | 9.7 | A′ (⊥ b) | 49.4 | 0.2 | 6 0 94 | O 95%; stretches W–O |
| 1034.7 | 9.7 | A″ (∥ b) | 116 | 0.5 | 0 100 0 | O 94%; stretches W–O and As–O |

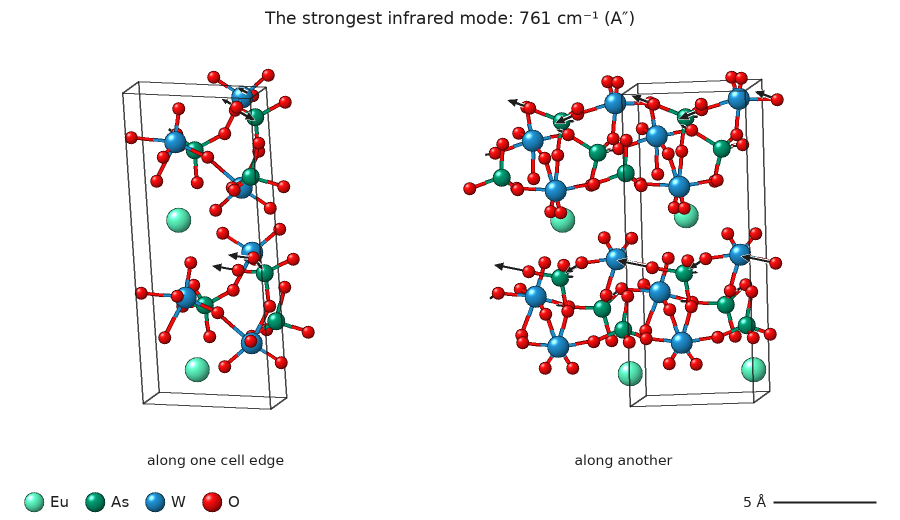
The strongest infrared mode of polymorph S1 of EuAs3W3O18, at 761 cm⁻¹ (A″). Its kinetic energy and motion: O 89%; stretches As–O. The arrows give the atoms' displacements, much enlarged and seen along two edges of the cell. Those under 15% of the largest are left out.

## The spectrum

A line's oscillator tensor is S(αβ) = 4π(e²/4πε₀) p(α) p(β)/V, with e²/4πε₀ = 14.400 eV Å and V = 657.33 Å³, times 521.47² to put it in cm⁻². With ε∞, from the permittivity's run, in the last row:

| cm⁻¹ | S xx | yy | zz | yz | xz | xy |
| --- | --- | --- | --- | --- | --- | --- |
| 39.0 | 246 | 0 | 246 | 0 | 246 | 0 |
| 44.6 | 0 | 245 | 0 | 0 | 0 | 0 |
| 60.0 | 0 | 59 | 0 | 0 | 0 | 0 |
| 64.2 | 644 | 0 | 68 | 0 | 210 | 0 |
| 68.3 | 0 | 1258 | 0 | 0 | 0 | 0 |
| 76.4 | 0 | 0 | 0 | 0 | 0 | 0 |
| 76.7 | 2103 | 0 | 2 | 0 | 69 | 0 |
| 78.7 | 0 | 117 | 0 | 0 | 0 | 0 |
| 79.7 | 3653 | 0 | 8 | 0 | 171 | 0 |
| 85.3 | 2722 | 0 | 201 | 0 | -740 | 0 |
| 86.2 | 0 | 2649 | 0 | 0 | 0 | 0 |
| 87.8 | 1315 | 0 | 541 | 0 | -844 | 0 |
| 93.6 | 0 | 1960 | 0 | 0 | 0 | 0 |
| 95.4 | 1049 | 0 | 27 | 0 | 169 | 0 |
| 99.2 | 0 | 3 | 0 | 0 | 0 | 0 |
| 107.7 | 8538 | 0 | 9 | 0 | 280 | 0 |
| 111.6 | 0 | 223 | 0 | 0 | 0 | 0 |
| 118.4 | 1744 | 0 | 1208 | 0 | 1452 | 0 |
| 119.5 | 0 | 217 | 0 | 0 | 0 | 0 |
| 123.8 | 0 | 311 | 0 | 0 | 0 | 0 |
| 126.5 | 17663 | 0 | 10139 | 0 | -13382 | 0 |
| 126.7 | 0 | 0 | 0 | 0 | 0 | 0 |
| 135.7 | 102 | 0 | 11003 | 0 | -1062 | 0 |
| 137.1 | 0 | 1718 | 0 | 0 | 0 | 0 |
| 139.4 | 586 | 0 | 245 | 0 | 379 | 0 |
| 149.2 | 0 | 1170 | 0 | 0 | 0 | 0 |
| 150.4 | 456 | 0 | 5484 | 0 | -1582 | 0 |
| 152.3 | 0 | 1371 | 0 | 0 | 0 | 0 |
| 152.7 | 17536 | 0 | 2096 | 0 | 6062 | 0 |
| 161.6 | 165 | 0 | 4223 | 0 | 836 | 0 |
| 162.5 | 802 | 0 | 6130 | 0 | 2217 | 0 |
| 163.6 | 0 | 5193 | 0 | 0 | 0 | 0 |
| 165.8 | 0 | 2495 | 0 | 0 | 0 | 0 |
| 175.5 | 0 | 537 | 0 | 0 | 0 | 0 |
| 177.8 | 1292 | 0 | 4911 | 0 | 2519 | 0 |
| 179.3 | 0 | 211 | 0 | 0 | 0 | 0 |
| 185.2 | 11636 | 0 | 1604 | 0 | 4321 | 0 |
| 189.1 | 0 | 539 | 0 | 0 | 0 | 0 |
| 190.8 | 291 | 0 | 191 | 0 | -236 | 0 |
| 206.1 | 262 | 0 | 5194 | 0 | 1167 | 0 |
| 206.3 | 0 | 12800 | 0 | 0 | 0 | 0 |
| 211.2 | 4540 | 0 | 2657 | 0 | 3473 | 0 |
| 218.3 | 0 | 4326 | 0 | 0 | 0 | 0 |
| 220.3 | 10058 | 0 | 4018 | 0 | -6357 | 0 |
| 224.2 | 0 | 1191 | 0 | 0 | 0 | 0 |
| 226.7 | 0 | 36504 | 0 | 0 | 0 | 0 |
| 227.3 | 1016 | 0 | 1069 | 0 | -1042 | 0 |
| 231.8 | 4220 | 0 | 2341 | 0 | 3143 | 0 |
| 233.4 | 0 | 100498 | 0 | 0 | 0 | 0 |
| 237.3 | 69 | 0 | 1373 | 0 | -307 | 0 |
| 239.0 | 0 | 23896 | 0 | 0 | 0 | 0 |
| 244.4 | 1660 | 0 | 5521 | 0 | 3028 | 0 |
| 244.7 | 0 | 184596 | 0 | 0 | 0 | 0 |
| 255.3 | 3005 | 0 | 4393 | 0 | 3633 | 0 |
| 256.0 | 0 | 105091 | 0 | 0 | 0 | 0 |
| 258.3 | 19 | 0 | 7850 | 0 | 387 | 0 |
| 259.9 | 0 | 1797 | 0 | 0 | 0 | 0 |
| 266.1 | 8034 | 0 | 3928 | 0 | -5618 | 0 |
| 272.5 | 0 | 9614 | 0 | 0 | 0 | 0 |
| 274.1 | 5028 | 0 | 123 | 0 | -787 | 0 |
| 280.2 | 0 | 2858 | 0 | 0 | 0 | 0 |
| 284.3 | 660 | 0 | 7876 | 0 | -2279 | 0 |
| 285.9 | 0 | 3193 | 0 | 0 | 0 | 0 |
| 289.7 | 0 | 12692 | 0 | 0 | 0 | 0 |
| 290.8 | 1190 | 0 | 5345 | 0 | 2522 | 0 |
| 299.5 | 2254 | 0 | 8568 | 0 | 4395 | 0 |
| 302.2 | 0 | 3659 | 0 | 0 | 0 | 0 |
| 310.7 | 2288 | 0 | 7561 | 0 | 4160 | 0 |
| 318.1 | 0 | 2478 | 0 | 0 | 0 | 0 |
| 320.7 | 4759 | 0 | 32613 | 0 | 12458 | 0 |
| 332.3 | 0 | 1991 | 0 | 0 | 0 | 0 |
| 333.4 | 40 | 0 | 1660 | 0 | -256 | 0 |
| 338.1 | 0 | 66 | 0 | 0 | 0 | 0 |
| 340.9 | 251 | 0 | 1593 | 0 | -632 | 0 |
| 342.8 | 0 | 1701 | 0 | 0 | 0 | 0 |
| 351.0 | 14811 | 0 | 1519 | 0 | 4743 | 0 |
| 351.0 | 0 | 318 | 0 | 0 | 0 | 0 |
| 355.8 | 29226 | 0 | 785 | 0 | -4791 | 0 |
| 358.3 | 0 | 2255 | 0 | 0 | 0 | 0 |
| 360.0 | 215 | 0 | 17041 | 0 | 1914 | 0 |
| 367.3 | 0 | 676 | 0 | 0 | 0 | 0 |
| 369.2 | 0 | 2021 | 0 | 0 | 0 | 0 |
| 372.4 | 1432 | 0 | 1518 | 0 | 1474 | 0 |
| 380.8 | 10796 | 0 | 2214 | 0 | -4889 | 0 |
| 382.5 | 0 | 1262 | 0 | 0 | 0 | 0 |
| 384.6 | 0 | 4008 | 0 | 0 | 0 | 0 |
| 389.5 | 40 | 0 | 4 | 0 | 12 | 0 |
| 391.7 | 2336 | 0 | 4 | 0 | -100 | 0 |
| 391.9 | 0 | 2154 | 0 | 0 | 0 | 0 |
| 397.9 | 0 | 1502 | 0 | 0 | 0 | 0 |
| 401.0 | 30729 | 0 | 19565 | 0 | -24520 | 0 |
| 401.9 | 8241 | 0 | 9673 | 0 | -8928 | 0 |
| 405.1 | 0 | 1385 | 0 | 0 | 0 | 0 |
| 409.2 | 6551 | 0 | 6133 | 0 | 6338 | 0 |
| 419.1 | 0 | 1063 | 0 | 0 | 0 | 0 |
| 425.9 | 5723 | 0 | 2085 | 0 | 3454 | 0 |
| 427.8 | 0 | 20291 | 0 | 0 | 0 | 0 |
| 439.3 | 4514 | 0 | 18042 | 0 | -9025 | 0 |
| 442.3 | 0 | 387 | 0 | 0 | 0 | 0 |
| 456.0 | 3255 | 0 | 4458 | 0 | -3809 | 0 |
| 456.9 | 0 | 1927 | 0 | 0 | 0 | 0 |
| 492.3 | 45198 | 0 | 7655 | 0 | 18601 | 0 |
| 494.1 | 0 | 26952 | 0 | 0 | 0 | 0 |
| 504.3 | 0 | 8905 | 0 | 0 | 0 | 0 |
| 504.6 | 933 | 0 | 833 | 0 | -881 | 0 |
| 508.0 | 54039 | 0 | 2743 | 0 | 12175 | 0 |
| 510.0 | 0 | 2052 | 0 | 0 | 0 | 0 |
| 540.9 | 70064 | 0 | 5594 | 0 | 19798 | 0 |
| 541.2 | 0 | 1845 | 0 | 0 | 0 | 0 |
| 560.1 | 15520 | 0 | 3014 | 0 | 6840 | 0 |
| 561.2 | 0 | 5322 | 0 | 0 | 0 | 0 |
| 732.9 | 2227 | 0 | 18278 | 0 | -6381 | 0 |
| 735.1 | 0 | 60820 | 0 | 0 | 0 | 0 |
| 753.8 | 1346 | 0 | 2563 | 0 | -1857 | 0 |
| 753.9 | 0 | 103988 | 0 | 0 | 0 | 0 |
| 760.9 | 2150 | 0 | 62 | 0 | 366 | 0 |
| 761.0 | 0 | 399739 | 0 | 0 | 0 | 0 |
| 798.2 | 0 | 189659 | 0 | 0 | 0 | 0 |
| 798.3 | 5837 | 0 | 2144 | 0 | -3537 | 0 |
| 804.6 | 1952 | 0 | 85114 | 0 | 12888 | 0 |
| 812.2 | 0 | 18544 | 0 | 0 | 0 | 0 |
| 814.0 | 8834 | 0 | 85195 | 0 | 27433 | 0 |
| 817.5 | 0 | 23266 | 0 | 0 | 0 | 0 |
| 820.8 | 106244 | 0 | 89015 | 0 | 97249 | 0 |
| 823.6 | 0 | 45240 | 0 | 0 | 0 | 0 |
| 854.8 | 0 | 36 | 0 | 0 | 0 | 0 |
| 857.5 | 26422 | 0 | 1010 | 0 | -5167 | 0 |
| 866.0 | 0 | 30555 | 0 | 0 | 0 | 0 |
| 871.8 | 286982 | 0 | 1972 | 0 | 23790 | 0 |
| 885.3 | 201 | 0 | 49168 | 0 | -3140 | 0 |
| 892.6 | 102 | 0 | 177154 | 0 | 4243 | 0 |
| 899.0 | 0 | 12689 | 0 | 0 | 0 | 0 |
| 905.1 | 142891 | 0 | 80029 | 0 | -106937 | 0 |
| 906.4 | 0 | 1918 | 0 | 0 | 0 | 0 |
| 921.8 | 0 | 43411 | 0 | 0 | 0 | 0 |
| 927.5 | 818 | 0 | 2455 | 0 | 1417 | 0 |
| 932.4 | 0 | 2372 | 0 | 0 | 0 | 0 |
| 936.8 | 1823 | 0 | 37323 | 0 | -8248 | 0 |
| 953.2 | 0 | 12951 | 0 | 0 | 0 | 0 |
| 963.2 | 11777 | 0 | 30265 | 0 | 18879 | 0 |
| 978.3 | 0 | 14289 | 0 | 0 | 0 | 0 |
| 983.4 | 15556 | 0 | 1925 | 0 | 5473 | 0 |
| 999.2 | 0 | 1183 | 0 | 0 | 0 | 0 |
| 1009.4 | 0 | 7342 | 0 | 0 | 0 | 0 |
| 1010.1 | 20 | 0 | 41 | 0 | 28 | 0 |
| 1032.0 | 457 | 0 | 7135 | 0 | 1806 | 0 |
| 1034.7 | 0 | 17768 | 0 | 0 | 0 | 0 |
| ε∞ | 3.584 | 3.747 | 3.426 | 0.000 | 0.095 | 0.000 |

Each line is a damped oscillator, which adds S/(ω₀² − ω² − iγω) to ε∞. A harmonic calculation gives no γ, so for drawing and tabulating the curves it is set to 3 cm⁻¹ plus 2% of ω₀, which is a setting and not a result. The peaks' heights rest on that, and their areas don't. With the complex index N = √ε, the reflectivity at normal incidence is |(N − 1)/(N + 1)|² and the absorption coefficient is 4πω Im N, with ω in cm⁻¹. Where a line is strong enough for its longitudinal frequency to lie well above it compared with the damping, the real part of the permittivity along its polarisation is negative over much of the range between the two, so light of that polarisation is strongly reflected there (a reststrahlen band), with a peak reflectivity that depends on the assumed damping. The permittivity has off-diagonal entries, which mix the polarisations, so these curves from its diagonal are approximate.

| cm⁻¹ | ε xx (real, imaginary) | ε yy (real, imaginary) | ε zz (real, imaginary) | Reflectivity along x, y, z (%) | Mean absorption (cm⁻¹) |
| --- | --- | --- | --- | --- | --- |
| 15 | 11.93, 0.05 | 15.97, 0.04 | 8.91, 0.02 | 30.4 36.0 24.8 | 0.964 |
| 30 | 12.50, 0.16 | 16.29, 0.09 | 9.21, 0.10 | 31.3 36.3 25.4 | 6.47 |
| 45 | 12.51, 0.35 | 16.30, 1.48 | 8.60, 0.21 | 31.3 36.5 24.2 | 50.7 |
| 60 | 15.20, 0.96 | 17.65, 0.71 | 9.35, 0.15 | 35.1 37.9 25.7 | 58.3 |
| 75 | 20.82, 6.64 | 16.93, 0.98 | 9.92, 0.21 | 42.4 37.1 26.8 | 274 |
| 90 | 7.24, 4.67 | 15.41, 3.38 | 9.59, 1.04 | 26.1 36.0 26.4 | 537 |
| 105 | 18.18, 8.54 | 15.78, 0.62 | 11.91, 0.58 | 41.4 35.8 30.4 | 501 |
| 120 | 13.71, 6.86 | 17.71, 0.98 | 16.01, 4.25 | 36.4 38.0 37.0 | 775 |
| 135 | 2.15, 3.69 | 20.09, 2.02 | 9.02, 15.60 | 19.0 40.5 44.2 | 1909 |
| 150 | 13.90, 11.72 | 21.06, 3.16 | 8.05, 8.77 | 41.1 41.6 34.3 | 2007 |
| 165 | 1.96, 2.27 | 19.85, 7.33 | -0.13, 6.49 | 11.9 42.0 35.5 | 2315 |
| 180 | 7.91, 4.07 | 23.41, 1.91 | 2.79, 3.95 | 26.1 43.3 19.8 | 1440 |
| 195 | 3.12, 1.67 | 30.70, 2.90 | 5.56, 1.13 | 10.9 48.3 16.9 | 783 |
| 210 | 7.23, 3.99 | 35.48, 9.13 | 5.24, 3.88 | 24.9 51.6 21.6 | 2004 |
| 225 | 2.89, 3.88 | 63.28, 34.63 | 5.42, 2.43 | 19.5 63.3 18.6 | 3394 |
| 240 | 4.19, 1.52 | 33.56, 70.74 | 6.86, 2.78 | 13.5 68.3 22.3 | 5645 |
| 255 | 5.87, 2.44 | -26.28, 63.60 | 7.21, 5.40 | 19.6 76.7 27.5 | 8906 |
| 270 | 4.25, 3.46 | -26.51, 11.00 | 4.32, 2.28 | 19.0 86.8 15.6 | 7429 |
| 285 | 4.67, 1.25 | -14.18, 7.09 | 6.47, 4.79 | 14.5 80.4 25.4 | 6028 |
| 300 | 5.70, 1.50 | -11.23, 3.47 | 5.46, 4.94 | 17.8 85.2 24.6 | 5878 |
| 315 | 6.62, 1.56 | -6.69, 1.84 | 7.26, 6.45 | 20.2 83.7 29.5 | 5304 |
| 330 | 7.15, 1.15 | -3.94, 1.43 | -0.05, 3.18 | 21.1 75.9 25.1 | 4843 |
| 345 | 10.97, 3.63 | -2.30, 1.21 | 3.24, 1.73 | 30.3 64.8 11.4 | 3716 |
| 360 | 1.14, 6.34 | -0.74, 1.31 | 2.98, 5.43 | 31.3 33.8 25.3 | 5959 |
| 375 | 5.67, 2.83 | 0.40, 1.12 | 2.97, 1.60 | 19.9 10.2 10.2 | 2603 |
| 390 | 6.67, 3.47 | 0.76, 1.61 | 5.23, 1.90 | 23.0 10.4 17.1 | 2899 |
| 405 | 0.63, 7.41 | 1.64, 1.13 | 0.85, 5.71 | 35.5 5.2 30.1 | 6501 |
| 420 | 2.50, 1.98 | 3.47, 2.03 | 1.95, 1.48 | 10.8 12.9 7.5 | 2829 |
| 435 | 3.68, 1.56 | 0.35, 1.94 | 3.67, 2.83 | 12.1 15.9 16.0 | 3631 |
| 450 | 4.68, 1.12 | 2.15, 0.73 | 1.55, 1.46 | 14.3 4.8 7.2 | 1964 |
| 465 | 5.89, 1.06 | 3.05, 0.63 | 2.07, 0.65 | 17.8 7.9 4.2 | 1202 |
| 480 | 8.67, 2.29 | 4.60, 1.06 | 3.12, 0.53 | 25.3 14.0 8.1 | 1571 |
| 495 | 5.37, 8.09 | 3.29, 4.84 | 2.77, 1.31 | 32.2 23.1 8.7 | 6197 |
| 510 | 0.96, 8.87 | 1.46, 1.85 | 2.80, 0.75 | 38.1 9.7 7.2 | 6170 |
| 525 | 3.26, 2.99 | 2.72, 0.57 | 3.35, 0.34 | 16.1 6.5 8.7 | 2256 |
| 540 | 2.93, 9.99 | 3.57, 0.60 | 3.57, 0.91 | 37.7 9.9 10.3 | 5273 |
| 555 | -0.71, 3.40 | 4.15, 0.67 | 3.50, 0.50 | 31.1 12.0 9.5 | 4050 |
| 570 | -0.40, 1.37 | 4.04, 0.50 | 3.49, 0.26 | 25.7 11.5 9.2 | 2746 |
| 585 | 1.09, 0.53 | 4.67, 0.29 | 3.82, 0.14 | 1.5 13.5 10.4 | 860 |
| 600 | 1.94, 0.33 | 5.21, 0.27 | 4.07, 0.12 | 3.0 15.3 11.4 | 511 |
| 615 | 2.52, 0.24 | 5.73, 0.28 | 4.28, 0.11 | 5.3 16.9 12.2 | 417 |
| 630 | 2.97, 0.20 | 6.30, 0.32 | 4.50, 0.12 | 7.1 18.5 12.9 | 394 |
| 645 | 3.34, 0.18 | 6.94, 0.39 | 4.72, 0.13 | 8.6 20.3 13.7 | 410 |
| 660 | 3.68, 0.17 | 7.70, 0.49 | 4.95, 0.15 | 9.9 22.2 14.5 | 458 |
| 675 | 3.99, 0.17 | 8.67, 0.66 | 5.23, 0.18 | 11.1 24.4 15.3 | 548 |
| 690 | 4.31, 0.19 | 9.98, 0.96 | 5.55, 0.23 | 12.3 27.1 16.4 | 707 |
| 705 | 4.65, 0.21 | 11.93, 1.58 | 5.99, 0.34 | 13.5 30.6 17.7 | 1025 |
| 720 | 5.04, 0.29 | 15.19, 3.34 | 6.62, 0.73 | 14.8 35.7 19.5 | 1905 |
| 735 | 5.35, 0.47 | 17.72, 9.66 | 6.12, 1.71 | 15.8 41.7 19.1 | 4784 |
| 750 | 5.82, 0.53 | 21.33, 20.13 | 6.50, 0.96 | 17.3 50.2 19.4 | 7218 |
| 765 | 6.25, 0.67 | -8.09, 28.59 | 7.49, 0.99 | 18.5 64.7 21.9 | 14936 |
| 780 | 7.18, 0.85 | -4.49, 9.43 | 9.19, 1.69 | 21.0 53.7 25.9 | 10350 |
| 795 | 8.51, 1.79 | -0.20, 14.58 | 11.77, 4.95 | 24.6 48.8 32.6 | 12422 |
| 810 | 9.91, 4.36 | -6.90, 9.21 | 7.54, 11.73 | 29.5 61.0 39.0 | 18663 |
| 825 | 4.83, 6.92 | -7.03, 6.39 | -1.09, 8.45 | 29.4 65.1 42.4 | 22147 |
| 840 | 6.61, 3.56 | -4.96, 2.51 | 1.14, 2.85 | 23.1 71.4 16.7 | 13874 |
| 855 | 10.17, 6.70 | -2.45, 2.02 | 4.02, 2.19 | 32.7 55.2 14.7 | 11483 |
| 870 | 5.76, 17.18 | -2.40, 2.39 | 6.90, 3.58 | 46.9 51.5 23.7 | 17660 |
| 885 | -3.08, 8.04 | -1.29, 1.34 | 7.81, 10.33 | 48.6 45.7 36.8 | 19560 |
| 900 | -0.21, 8.21 | -0.42, 1.73 | -2.02, 11.02 | 39.5 25.5 48.0 | 21382 |
| 915 | -4.98, 5.02 | 0.12, 2.29 | -3.80, 4.85 | 59.6 20.0 53.4 | 21968 |
| 930 | -2.83, 1.90 | -1.23, 2.02 | -1.45, 3.17 | 60.8 38.2 37.9 | 18227 |
| 945 | -1.28, 1.15 | -0.50, 1.18 | -1.54, 2.40 | 48.9 29.1 40.8 | 14452 |
| 960 | -0.35, 1.20 | -0.29, 1.04 | -0.72, 2.17 | 25.3 24.7 30.0 | 11863 |
| 975 | -0.06, 1.09 | 0.13, 1.05 | -0.95, 1.21 | 18.6 14.3 40.2 | 10441 |
| 990 | -0.15, 0.88 | 0.15, 0.72 | -0.26, 0.62 | 21.6 13.3 29.4 | 8056 |
| 1005 | 0.29, 0.40 | 0.55, 0.70 | 0.33, 0.40 | 8.8 5.4 7.8 | 4388 |
| 1020 | 0.70, 0.26 | 0.72, 0.66 | 0.77, 0.39 | 1.3 3.5 1.6 | 3116 |
| 1035 | 0.99, 0.20 | 0.64, 0.93 | 0.85, 0.46 | 0.3 6.2 1.6 | 3629 |
| 1050 | 1.22, 0.15 | 0.55, 0.42 | 1.03, 0.24 | 0.4 3.5 0.3 | 1967 |
| 1065 | 1.42, 0.12 | 0.86, 0.21 | 1.26, 0.15 | 0.8 0.5 0.5 | 1037 |
| 1080 | 1.58, 0.10 | 1.09, 0.14 | 1.45, 0.12 | 1.3 0.2 0.9 | 711 |
| 1095 | 1.72, 0.09 | 1.28, 0.11 | 1.61, 0.10 | 1.8 0.4 1.4 | 547 |
| 1110 | 1.84, 0.07 | 1.43, 0.09 | 1.74, 0.08 | 2.3 0.8 1.9 | 446 |
| 1125 | 1.95, 0.07 | 1.56, 0.08 | 1.85, 0.07 | 2.7 1.2 2.3 | 376 |
| 1140 | 2.04, 0.06 | 1.67, 0.07 | 1.94, 0.06 | 3.1 1.7 2.7 | 324 |
| 1155 | 2.12, 0.05 | 1.78, 0.06 | 2.03, 0.05 | 3.5 2.0 3.1 | 284 |
| 1170 | 2.20, 0.05 | 1.87, 0.05 | 2.11, 0.05 | 3.8 2.4 3.4 | 253 |
| 1185 | 2.27, 0.04 | 1.95, 0.05 | 2.18, 0.04 | 4.1 2.7 3.7 | 227 |
| 1200 | 2.33, 0.04 | 2.03, 0.04 | 2.24, 0.04 | 4.3 3.1 4.0 | 205 |
| 1215 | 2.39, 0.03 | 2.10, 0.04 | 2.30, 0.04 | 4.6 3.4 4.2 | 187 |

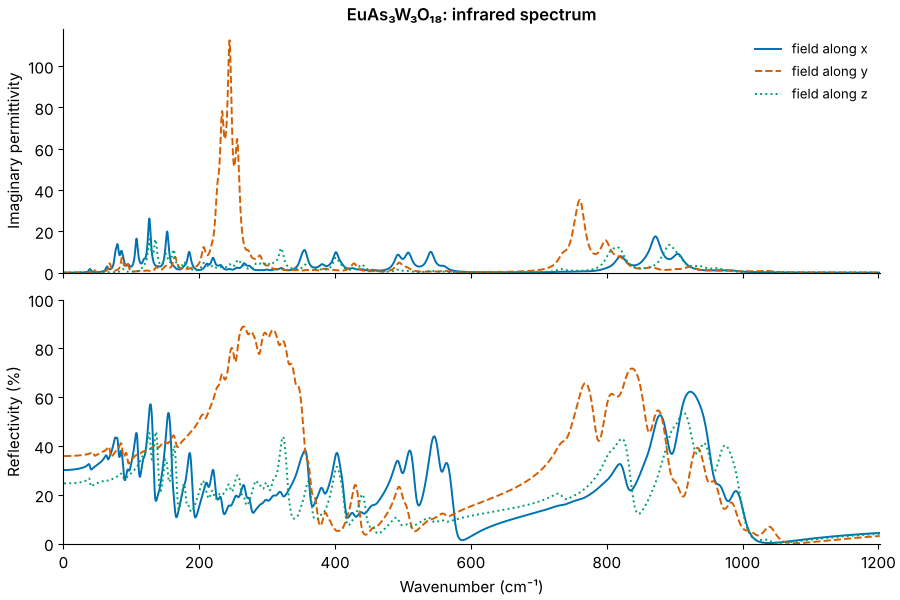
The imaginary permittivity (top) and the reflectivity at normal incidence (bottom) of polymorph S1 of EuAs3W3O18, for light polarised along each Cartesian axis. Each line has an assumed width of 3 cm⁻¹ plus 2% of its frequency.

Without damping, the widest bands of negative permittivity are 905–936 cm⁻¹ along x; 824–854 cm⁻¹ along y; 905–926 cm⁻¹ along z.

## Error bars

The whole strength is 23222 ± 5 km/mol per formula unit. Worked out again, it changes by 4.8 with the field's response from the other k-mesh.

The error bars are numerical, and rounded up. They leave out the functional's own error, which is usually the larger, and all effects of temperature.

## Limits

Widths are assumed. Overtones, combinations, free carriers and the shifts that a powder's grains cause are left out.
